# Phonon polaritons: Ba5Eu2Se4O16, polymorph S1

The nominal charges in Ba5Eu2Se4O16 are Ba +2, Eu +3, Se +4 and O -2.

The modes are from r²SCAN+rVV10 with a Hubbard U of 3.59 eV on Eu, and the response to a field from HSE06, in our DFT code. The log of the vibrations tells of the spins and the U.

Light and a polar vibration of the same frequency mix into a phonon polariton. Its wave vector is k = 2πν√ε(ν), where ε(ν) is ε∞ plus each mode's S/(ν₀² − ν²). The strengths S follow from the Born charges and the modes, and are printed in the log of the infrared spectrum.

With ε∞ of 3.394, 3.432 and 3.167 along x, y and z, and without damping, these give the following. A dash marks a negative permittivity, at which no wave travels. Only the diagonal is used, which is approximate in a crystal of this low symmetry.

| cm⁻¹ | ε xx | ε yy | ε zz | k/2π along x, y, z's fields (cm⁻¹) |
| --- | --- | --- | --- | --- |
| 15.4 | 14.43 | 14.48 | 10.45 | 58 59 50 |
| 30.4 | 15.64 | 15.49 | 10.75 | 120 120 100 |
| 45.4 | 30.96 | 17.97 | 11.39 | 253 192 153 |
| 60.4 | 13.59 | -2.00 | 12.50 | 223 – 214 |
| 75.4 | 18.64 | 7.74 | 14.11 | 326 210 283 |
| 90.4 | 48.38 | 17.84 | 24.22 | 629 382 445 |
| 105.4 | -5.48 | 17.70 | -4.19 | – 443 – |
| 120.4 | 17.69 | 16.89 | 2.03 | 506 495 171 |
| 135.4 | -10.13 | 24.09 | 18.07 | – 665 576 |
| 150.4 | 7.09 | 3.76 | -2.12 | 400 292 – |
| 165.4 | -43.76 | 9.92 | -163.57 | – 521 – |
| 180.4 | 1.22 | 19.56 | -3.11 | 199 798 – |
| 195.4 | 20.43 | 103.46 | 0.64 | 883 1987 156 |
| 210.4 | 93.46 | -51.33 | 4.44 | 2034 – 443 |
| 225.4 | -10.44 | -2.69 | 5.38 | – – 523 |
| 240.4 | -12.40 | -0.18 | -5.67 | – – – |
| 255.4 | -2.19 | -4.04 | 2.39 | – – 395 |
| 270.4 | 0.82 | 2.22 | 5.11 | 245 403 611 |
| 285.4 | 4.01 | 2.02 | 8.21 | 571 406 818 |
| 300.4 | -16.63 | 3.82 | -172.16 | – 587 – |
| 315.4 | 6.57 | 5.74 | 23.95 | 809 755 1544 |
| 330.4 | 5.14 | 8.89 | -14.68 | 749 985 – |
| 345.4 | 10.56 | 0.26 | -3.29 | 1122 178 – |
| 360.4 | 0.83 | -47.96 | -0.95 | 328 – – |
| 375.4 | 9.58 | -1.75 | 1.26 | 1162 – 421 |
| 390.4 | 13.70 | -8.94 | 0.69 | 1445 – 325 |
| 405.4 | -41.41 | -3.03 | 1.34 | – – 470 |
| 420.4 | -5.53 | 0.08 | 2.60 | – 121 677 |
| 435.4 | -9.02 | 0.83 | 0.70 | – 396 364 |
| 450.4 | -2.63 | -7.55 | 0.37 | – – 273 |
| 465.4 | -0.86 | -0.48 | 1.94 | – – 648 |
| 480.4 | 0.08 | 0.56 | 2.35 | 138 359 736 |
| 495.4 | 0.73 | 1.17 | 2.63 | 424 536 803 |
| 510.4 | 1.23 | 1.63 | 2.86 | 565 651 863 |
| 525.4 | 1.61 | 2.03 | 3.06 | 667 748 919 |
| 540.4 | 1.95 | 2.52 | 3.27 | 755 858 977 |
| 555.4 | 2.26 | 1.57 | 3.48 | 834 697 1036 |
| 570.4 | 2.54 | 2.50 | 3.71 | 909 903 1099 |
| 585.4 | 2.81 | 2.83 | 3.96 | 982 986 1165 |
| 600.4 | 3.10 | 3.12 | 4.29 | 1057 1061 1243 |
| 615.4 | 3.42 | 3.42 | 4.71 | 1138 1138 1336 |
| 630.4 | 3.81 | 3.75 | 5.32 | 1230 1222 1454 |
| 645.4 | 4.34 | 4.17 | 6.34 | 1345 1319 1625 |
| 660.4 | 5.28 | 4.76 | 8.48 | 1518 1441 1923 |
| 675.4 | 8.32 | 5.75 | 16.89 | 1948 1620 2776 |
| 690.4 | -0.29 | 7.86 | -1.43 | – 1936 – |
| 705.4 | 5.33 | 22.22 | -5.59 | 1629 3325 – |
| 720.4 | 15.80 | 0.85 | -0.81 | 2864 663 – |
| 735.4 | 2.38 | -10.98 | 0.49 | 1135 – 515 |
| 750.4 | -2.22 | -2025.12 | 0.45 | – – 506 |
| 765.4 | 0.56 | -2.43 | 1.43 | 572 – 917 |
| 780.4 | 2.12 | -0.30 | 2.07 | 1137 – 1124 |
| 795.4 | 55.38 | 0.61 | 36.14 | 5919 623 4782 |
| 810.4 | 0.58 | 1.13 | 1.06 | 615 860 833 |
| 825.4 | -25.24 | 1.32 | -19.80 | – 948 – |
| 840.4 | 0.68 | 1.45 | 1.21 | 693 1012 923 |
| 855.4 | 1.28 | 1.67 | 1.59 | 967 1105 1079 |
| 870.4 | 1.57 | 1.83 | 1.79 | 1091 1178 1165 |
| 885.4 | 1.77 | 1.96 | 1.93 | 1176 1241 1230 |
| 900.4 | 1.91 | 2.07 | 2.04 | 1245 1296 1285 |
| 915.4 | 2.03 | 2.17 | 2.12 | 1304 1347 1333 |
| 930.4 | 2.13 | 2.25 | 2.19 | 1357 1394 1378 |
| 945.4 | 2.21 | 2.32 | 2.26 | 1406 1439 1421 |
| 960.4 | 2.28 | 2.38 | 2.31 | 1451 1481 1460 |
| 975.4 | 2.35 | 2.43 | 2.36 | 1494 1522 1499 |
| 990.4 | 2.40 | 2.48 | 2.40 | 1535 1561 1536 |
| 1005.4 | 2.45 | 2.53 | 2.44 | 1574 1599 1572 |
| 1020.4 | 2.50 | 2.57 | 2.48 | 1613 1636 1607 |
| 1035.4 | 2.54 | 2.61 | 2.51 | 1650 1673 1641 |

Where some of the whole tensor's principal values are negative and others positive the crystal is hyperbolic, and guides light on cones. These are the ranges over which the number of negative values stays the same, leaving out those narrower than 3 cm⁻¹:

| From (cm⁻¹) | To (cm⁻¹) | Signs |
| --- | --- | --- |
| 131 | 134 | one principal value negative |
| 148 | 153 | one principal value negative |
| 175 | 179 | one principal value negative |
| 207 | 212 | one principal value negative |
| 212 | 216 | two negative |
| 220 | 226 | two negative |
| 235 | 238 | two negative |
| 245 | 251 | two negative |
| 252 | 266 | two negative |
| 300 | 304 | one principal value negative |
| 322 | 341 | one principal value negative |
| 346 | 354 | one principal value negative |
| 364 | 368 | one principal value negative |
| 370 | 376 | one principal value negative |
| 390 | 394 | one principal value negative |
| 402 | 420 | two negative |
| 420 | 430 | one principal value negative |
| 435 | 442 | one principal value negative |
| 444 | 448 | two negative |
| 449 | 471 | two negative |
| 471 | 482 | one principal value negative |
| 684 | 692 | one principal value negative |
| 696 | 709 | one principal value negative |
| 710 | 717 | two negative |
| 728 | 732 | two negative |
| 735 | 739 | one principal value negative |
| 742 | 746 | one principal value negative |
| 751 | 755 | two negative |
| 756 | 781 | two negative |
| 781 | 784 | one principal value negative |
| 796 | 807 | one principal value negative |
| 831 | 837 | one principal value negative |

A flat face binds a surface polariton near where ε rises through −1, and a small sphere resonates where it rises through −2. Taking each axis as if it were isotropic, and leaving out crossings that lie within 1 cm⁻¹ of a mode with strength along that axis:

| Axis | ε = −1 (cm⁻¹) | ε = −2 (cm⁻¹) |
| --- | --- | --- |
| x | 49, 92, 97, 131, 140, 159, 230, 260, 324, 360, 398, 426, 464, 690, 732, 755, 803, 831 | 49, 92, 131, 136, 230, 256, 323, 359, 398, 425, 454, 689, 731, 751, 801, 830 |
| y | 61, 127, 130, 134, 140, 147, 218, 231, 240, 264, 273, 345, 364, 376, 380, 415, 434, 448, 461, 552, 719, 731, 738, 747, 755, 773 | 60, 127, 130, 134, 140, 147, 217, 230, 240, 261, 345, 364, 375, 379, 410, 434, 447, 456, 718, 731, 738, 747, 755, 767 |
| z | 106, 112, 120, 151, 154, 160, 163, 168, 182, 190, 243, 303, 352, 360, 381, 434, 443, 690, 720, 726, 744, 801, 829 | 111, 120, 150, 154, 160, 163, 168, 181, 188, 242, 302, 350, 357, 433, 443, 690, 799, 828 |

With a break of under 0.5 cm⁻¹ taken as none, the widest band in which ε is under −1 is 431.6–463.7 cm⁻¹ along x, 395.1–414.5 cm⁻¹ along y and 321.8–352.3 cm⁻¹ along z. Such a band can end within 1 cm⁻¹ of a mode, and so at a crossing that the table leaves out.

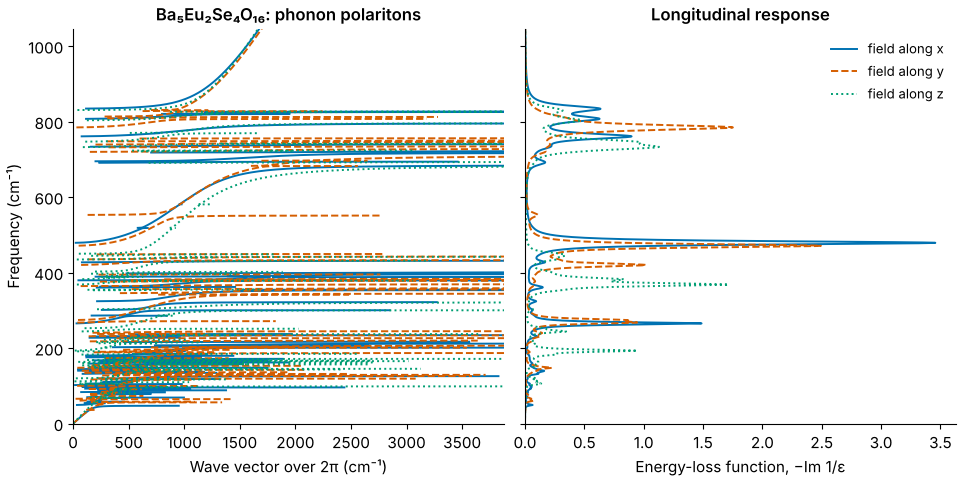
Left: the dispersion of light in polymorph S1 of Ba5Eu2Se4O16, without damping, for a field along each Cartesian axis. No wave travels where a curve is missing. Right: the energy-loss function with the assumed widths, which peaks at the longitudinal frequencies.

The widest ranges over which it is hyperbolic without a break, on a grid with steps of 0.17 cm⁻¹, are 741–784, 444–482 and 322–355 cm⁻¹.
